# Optical properties: Sn5PbCO4, polymorph S52

The nominal charges in Sn5PbCO4 are Sn +2, Pb +2, C -4 and O -2.

It is one ordered structure, in space group P1.

### Set-up

The cell has 44 atoms, and these vectors in Å, which fix the axes x, y and z and all fractional coordinates: a₁ = (7.4756, 0.0001, -0.0011); a₂ = (0.1520, 9.0395, 0.0005); a₃ = (0.7192, 3.1859, 13.7957). The ground state is that of r²SCAN+rVV10 in VASP, at 600 eV on a 5×4×3 mesh, with 456 valence electrons.

```
       N       E                     dE             d eps       ncg     rms          rms(c)
DAV:   1    -0.878264578751E+03   -0.87826E+03   -0.17031E+01 31496   0.733E+01    0.501E+00
DAV:   2    -0.875968769020E+03    0.22958E+01   -0.95725E+00 32768   0.387E+01    0.263E+00
DAV:   3    -0.875776123504E+03    0.19265E+00   -0.23369E+00 32952   0.302E+01    0.168E+00
DAV:   4    -0.875826825201E+03   -0.50702E-01   -0.12195E+00 32760   0.168E+01    0.107E+00
DAV:   5    -0.875844046971E+03   -0.17222E-01   -0.26194E-01 31512   0.677E+00    0.553E-01
DAV:   6    -0.875846059034E+03   -0.20121E-02   -0.70844E-02 33216   0.323E+00    0.279E-01
DAV:   7    -0.875846156232E+03   -0.97199E-04   -0.23779E-02 30328   0.204E+00    0.198E-01
DAV:   8    -0.875846938566E+03   -0.78233E-03   -0.11436E-02 30464   0.120E+00    0.181E-01
DAV:   9    -0.875846892070E+03    0.46497E-04   -0.14994E-03 31288   0.581E-01    0.128E-01
DAV:  10    -0.875846364983E+03    0.52709E-03   -0.10752E-03 26704   0.542E-01    0.545E-02
DAV:  11    -0.875846180892E+03    0.18409E-03   -0.62642E-04 28728   0.261E-01    0.412E-02
DAV:  12    -0.875846121265E+03    0.59627E-04   -0.42941E-05 14520   0.120E-01    0.238E-02
DAV:  13    -0.875846120360E+03    0.90538E-06   -0.15918E-04 20368   0.114E-01    0.105E-02
DAV:  14    -0.875846093613E+03    0.26746E-04   -0.38924E-05 14792   0.103E-01    0.557E-03
DAV:  15    -0.875846091469E+03    0.21439E-05   -0.10625E-05 12208   0.727E-02
   1 F= -.87584609E+03 E0= -.87583565E+03  d E =-.208809E-01
```

Its density was then held while many empty bands were found on other meshes. ε₂ is the sum of the squared dipoles of all the vertical transitions at each energy, broadened by Gaussians of 0.2 eV, and ε₁ follows from it by the Kramers–Kronig relation. This treats electrons and holes as independent, so it has no excitons, no local fields and no transitions that need a phonon. These are the optical run's main settings.

```
ENCUT = 600
NBANDS = 490
ISMEAR = 0
SIGMA = 0.2
METAGGA = R2SCAN
LUSE_VDW = True
BPARAM = 11.95
CPARAM = 0.0093
ICHARG = 11
LOPTICS = True
OMEGAMAX = 120
NEDOS = 12001
CSHIFT = 0.01
```

### Convergence

Bands cross the Fermi level, so there is no gap, and the free electrons screen light with a plasma energy ωp, which their velocities at the Fermi level set. The run has no spin. Magnetic order or a larger cell, which it doesn't allow, could open a gap. A run is complete up to its top band's lowest level, measured from the Fermi level, and VASP rounds the number of bands up to suit its processors.

On the 3×2×2 mesh VASP gives this tensor of ωp², in eV²:

```
 plasma frequency squared (from intraband transitions)
      18.055      -4.395      -0.019
      -4.395       1.921       0.000
      -0.019       0.000       0.003
```

On the 3×3×2 mesh VASP gives this tensor of ωp², in eV²:

```
 plasma frequency squared (from intraband transitions)
      10.187      -2.105      -0.005
      -2.105       2.302       0.008
      -0.005       0.008       0.002
```

On the 4×3×2 mesh VASP gives this tensor of ωp², in eV²:

```
 plasma frequency squared (from intraband transitions)
      14.718      -8.622      -0.002
      -8.622      13.476       0.002
      -0.002       0.002       0.003
```

| Mesh | Distinct points | Bands | Complete to (eV) | ωp² along x (eV²) | Along y | Along z |
| --- | --- | --- | --- | --- | --- | --- |
| 3×2×2 | 8 | 496 | 22.13 | 18.05 | 1.92 | 0.00 |
| 3×3×2 | 10 | 496 | 22.03 | 10.19 | 2.30 | 0.00 |
| 4×3×2 | 14 | 496 | 22.1 | 14.72 | 13.48 | 0.00 |

A metal's sums are rough, so the meshes are averaged. The free electrons add −ωp² / (ω (ω + iγ)) to the tensor, with an assumed damping γ of 0.1 eV. VASP's mean ωp² is 6.741 eV², whose root is 2.60 eV. That is rough, and its filling is smeared by 0.2 eV. The calculation of the carriers, which interpolates the bands to a far denser mesh, gave principal plasma energies of 0.060, 2.559 and 3.464 eV. Those are used from here on, along their own axes: 0.060 eV along (0.00, 0.00, 1.00), 2.559 eV along (0.41, 0.91, 0.00) and 3.464 eV along (0.91, -0.41, 0.00).

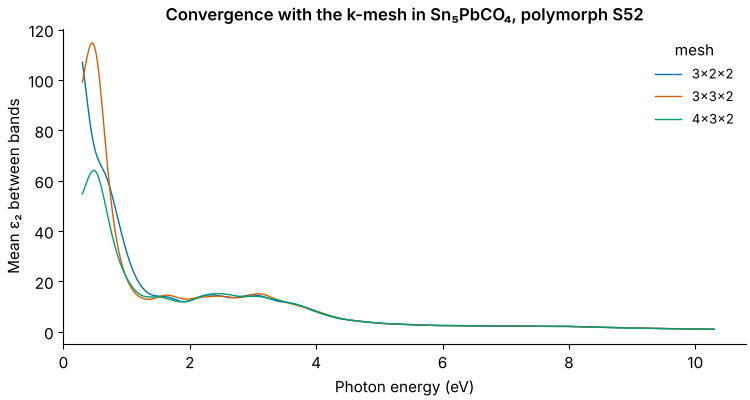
The mean ε₂ of transitions between bands on each k-mesh, as calculated, with no shift and no further smoothing.

### The spectrum

 These are rows of VASP's imaginary part, every 0.1 eV and then every 0.5, on the 4×3×2 mesh, which has only the transitions between bands.

```
  frequency dependent IMAGINARY DIELECTRIC FUNCTION (independent particle, no local field effects) density-density
     E(ev)      X         Y         Z
    0.100000   53.853184   31.319105    0.178313
    0.200000   89.168641   48.829671    0.268288
    0.300000  103.451394   60.371170    0.323104
    0.400000  108.820749   75.056893    0.435088
    0.500000  107.211675   83.994004    0.584809
    0.600000   93.120018   78.684856    0.686738
    0.700000   72.299499   65.182706    0.734904
    0.800000   53.843075   51.460156    0.797151
    0.900000   40.650984   40.003557    0.919982
    1.000000   31.688602   31.559547    1.121765
    1.100000   24.981445   26.067611    1.425983
    1.200000   20.154529   22.987446    1.856694
    1.300000   17.647403   21.820174    2.433431
    1.400000   16.501501   21.776730    3.218670
    1.500000   15.494752   21.751994    4.245754
    1.600000   14.492376   20.539417    5.329196
    1.700000   13.641103   18.257617    6.250349
    1.800000   12.778555   16.254286    7.202309
    1.900000   11.932857   15.039690    8.757800
    2.000000   11.391302   14.337453   11.229814
    2.100000   11.145478   14.172046   14.252814
    2.200000   10.937803   14.539432   17.070008
    2.300000   10.718009   14.939302   18.998399
    2.400000   10.622600   14.844418   19.972161
    2.500000   10.522528   14.139424   20.662618
    2.600000   10.104065   12.959355   21.520325
    2.700000    9.371541   11.539088   22.364751
    2.800000    8.592379   10.231189   23.289824
    2.900000    7.976134    9.298549   24.614242
    3.000000    7.578748    8.733824   25.869316
    3.100000    7.302484    8.425479   26.218348
    3.200000    7.043245    8.276996   25.542258
    3.300000    6.807088    8.128172   24.377679
    3.400000    6.560824    7.849198   23.191572
    3.500000    6.235483    7.512721   22.023243
    3.600000    5.883412    7.240463   20.829253
    3.700000    5.572000    6.988328   19.626410
    3.800000    5.297697    6.657138   18.123439
    3.900000    5.055941    6.242812   16.028713
    4.000000    4.845144    5.806715   13.642324
    4.100000    4.642763    5.398691   11.518627
    4.200000    4.404184    5.046538    9.855566
    4.300000    4.118080    4.744921    8.509573
    4.400000    3.864503    4.451946    7.331234
    4.500000    3.722924    4.172211    6.296304
    4.600000    3.663079    3.955805    5.464834
    4.700000    3.605655    3.816737    4.864891
    4.800000    3.514184    3.720756    4.403586
    4.900000    3.394871    3.619772    3.991236
    5.000000    3.270127    3.483871    3.637760
    5.100000    3.159609    3.321936    3.367346
    5.200000    3.065184    3.180615    3.165522
    5.300000    2.983642    3.080244    2.997348
    5.400000    2.913145    2.986965    2.833966
    5.500000    2.834753    2.884664    2.678798
    5.600000    2.736796    2.796392    2.560233
    5.700000    2.648117    2.742455    2.485173
    5.800000    2.600936    2.729067    2.423871
    5.900000    2.586272    2.744102    2.355011
    6.000000    2.564871    2.758783    2.296359
    6.100000    2.518254    2.760589    2.278585
    6.200000    2.472101    2.755707    2.300819
    6.300000    2.450463    2.741988    2.327808
    6.400000    2.433971    2.708699    2.319835
    6.500000    2.393639    2.650689    2.264330
    6.600000    2.335312    2.577957    2.191935
    6.700000    2.286458    2.516631    2.141508
    6.800000    2.261111    2.493475    2.124590
    6.900000    2.244937    2.510545    2.132735
    7.000000    2.215499    2.541612    2.139645
    7.100000    2.175106    2.565167    2.114677
    7.200000    2.139581    2.584406    2.060800
    7.300000    2.105297    2.601568    2.007371
    7.400000    2.070804    2.602239    1.974520
    7.500000    2.057954    2.584527    1.968153
    7.600000    2.067266    2.572836    1.982796
    7.700000    2.071863    2.592308    2.003191
    7.800000    2.065243    2.634850    2.016606
    7.900000    2.052986    2.652564    2.010187
    8.000000    2.019487    2.604229    1.968798
    8.100000    1.948105    2.497855    1.898081
    8.200000    1.854505    2.372969    1.822014
    8.300000    1.769294    2.259964    1.751095
    8.400000    1.705161    2.161376    1.679940
    8.500000    1.656725    2.066137    1.609399
    8.600000    1.614165    1.971956    1.545359
    8.700000    1.571580    1.885269    1.482503
    8.800000    1.529746    1.807938    1.412859
    8.900000    1.496085    1.736323    1.342797
    9.000000    1.468542    1.666607    1.286824
    9.100000    1.427751    1.592392    1.249229
    9.200000    1.369131    1.511309    1.221374
    9.300000    1.317718    1.433170    1.196703
    9.400000    1.289519    1.366370    1.172575
    9.500000    1.270854    1.307315    1.147153
    9.600000    1.247388    1.250205    1.124820
    9.700000    1.220323    1.194716    1.110015
    9.800000    1.192071    1.142962    1.097477
    9.900000    1.164511    1.099084    1.080078
   10.000000    1.144561    1.065979    1.060106
   10.100000    1.131621    1.036858    1.039660
   10.200000    1.113204    1.003638    1.012204
   10.300000    1.084230    0.968673    0.975707
   10.500000    1.034588    0.916161    0.924107
   11.000000    0.921122    0.827323    0.919072
   11.500000    0.843529    0.801997    0.852898
   12.000000    0.825890    0.746555    0.818360
   12.500000    0.812715    0.709556    0.772261
   13.000000    0.794488    0.695007    0.749048
   13.500000    0.759489    0.691055    0.703030
   14.000000    0.749091    0.672797    0.674249
   14.500000    0.768000    0.689784    0.658448
   15.000000    0.763650    0.656456    0.656109
   15.500000    0.749244    0.630506    0.621853
   16.000000    0.634483    0.598788    0.602928
   16.500000    0.595218    0.613156    0.613550
   17.000000    0.572276    0.619826    0.614410
   17.500000    0.569534    0.624946    0.632825
   18.000000    0.583148    0.692507    0.657384
   18.500000    0.558730    0.694402    0.626559
   19.000000    0.537528    0.672038    0.613047
   19.500000    0.510692    0.647916    0.582251
   20.000000    0.460776    0.560148    0.542652
   20.500000    0.437249    0.543346    0.487697
   21.000000    0.405323    0.484560    0.441391
   21.500000    0.373156    0.447221    0.413137
   22.000000    0.356638    0.435672    0.399873
```

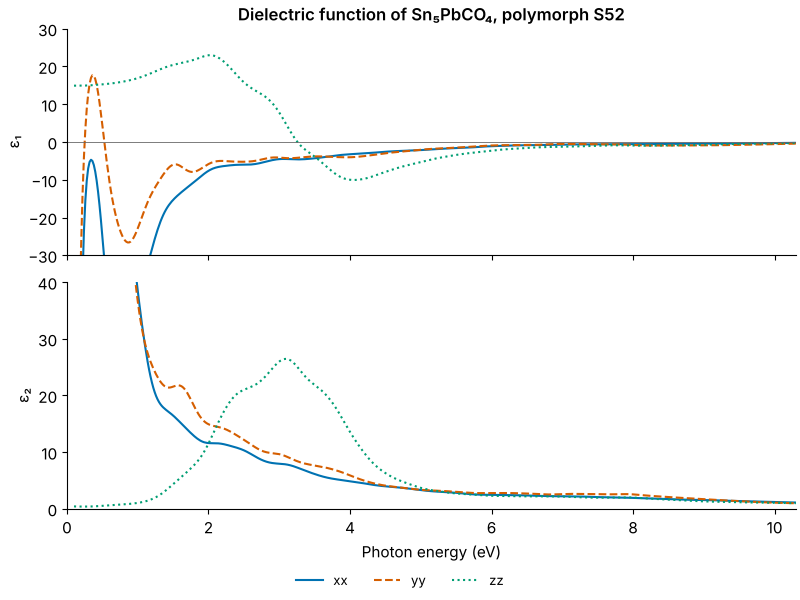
The real (top) and imaginary (bottom) diagonal parts of the dielectric tensor from independent transitions in r²SCAN+rVV10, with the free electrons' term. It is drawn from 0.1 eV, with the scales cut.

The table gives the tensor that results, in the axes above, each value as a mean over 0.02 eV. The complex index is n + ik = √ε, the absorption coefficient is α = 4πk/λ, and the reflectance face on is |(√ε − 1)/(√ε + 1)|². In the table n, k and α are those of the mean of the tensor's diagonal, and R is the mean over its three principal polarisations.

| Energy (eV) | ε₁ xx | ε₁ yy | ε₁ zz | ε₂ xx | ε₂ yy | ε₂ zz | n | k | α (1/µm) | R (%) |
| --- | --- | --- | --- | --- | --- | --- | --- | --- | --- | --- |
| 0.2 | -53.85 | -27.71 | 14.92 | 258.27 | 166.40 | 0.38 | 7.785 | 9.100 | 18.45 | 67.3 |
| 0.3 | -6.99 | 12.71 | 14.97 | 197.17 | 125.08 | 0.39 | 7.572 | 7.102 | 21.59 | 64.6 |
| 0.4 | -7.87 | 16.66 | 15.09 | 171.99 | 115.02 | 0.43 | 7.215 | 6.640 | 26.92 | 63.9 |
| 0.5 | -24.89 | 4.49 | 15.25 | 154.01 | 108.43 | 0.51 | 6.556 | 6.685 | 33.88 | 64.1 |
| 0.6 | -45.95 | -10.38 | 15.43 | 128.52 | 95.37 | 0.59 | 5.587 | 6.697 | 40.72 | 64.6 |
| 0.7 | -56.65 | -20.22 | 15.68 | 96.55 | 79.29 | 0.66 | 4.576 | 6.429 | 45.61 | 65.0 |
| 0.8 | -54.77 | -25.51 | 16.00 | 68.98 | 63.50 | 0.76 | 3.734 | 5.947 | 48.22 | 65.2 |
| 0.9 | -47.78 | -26.37 | 16.39 | 50.68 | 48.56 | 0.87 | 3.104 | 5.375 | 49.03 | 65.2 |
| 1.0 | -41.28 | -22.92 | 16.89 | 38.52 | 36.67 | 1.03 | 2.658 | 4.779 | 48.43 | 64.8 |
| 1.1 | -35.14 | -17.82 | 17.53 | 29.04 | 29.35 | 1.28 | 2.379 | 4.180 | 46.60 | 64.0 |
| 1.2 | -28.38 | -13.56 | 18.28 | 22.31 | 25.35 | 1.69 | 2.276 | 3.614 | 43.96 | 62.7 |
| 1.3 | -22.18 | -10.36 | 19.09 | 18.85 | 22.83 | 2.34 | 2.330 | 3.149 | 41.49 | 61.0 |
| 1.4 | -17.90 | -7.64 | 19.83 | 17.45 | 21.49 | 3.25 | 2.479 | 2.837 | 40.25 | 59.2 |
| 1.5 | -15.35 | -6.02 | 20.39 | 16.45 | 21.55 | 4.32 | 2.625 | 2.687 | 40.85 | 58.1 |
| 1.6 | -13.58 | -6.34 | 20.84 | 15.24 | 21.72 | 5.42 | 2.687 | 2.629 | 42.64 | 57.9 |
| 1.7 | -12.05 | -7.56 | 21.26 | 13.98 | 20.44 | 6.53 | 2.666 | 2.560 | 44.11 | 57.9 |
| 1.8 | -10.56 | -7.89 | 21.78 | 12.80 | 18.03 | 7.74 | 2.647 | 2.428 | 44.29 | 57.5 |
| 1.9 | -9.01 | -7.01 | 22.46 | 11.93 | 15.96 | 9.28 | 2.713 | 2.283 | 43.97 | 56.5 |
| 2.0 | -7.64 | -5.85 | 22.95 | 11.59 | 14.92 | 11.50 | 2.847 | 2.225 | 45.10 | 55.2 |
| 2.1 | -6.80 | -5.16 | 22.69 | 11.56 | 14.53 | 14.18 | 2.955 | 2.271 | 48.34 | 54.6 |
| 2.2 | -6.42 | -5.02 | 21.54 | 11.43 | 14.22 | 16.75 | 2.991 | 2.363 | 52.68 | 54.5 |
| 2.3 | -6.20 | -5.14 | 19.78 | 11.13 | 13.68 | 18.83 | 2.969 | 2.450 | 57.10 | 54.5 |
| 2.4 | -6.05 | -5.23 | 17.71 | 10.77 | 12.96 | 20.24 | 2.912 | 2.517 | 61.22 | 54.6 |
| 2.5 | -6.02 | -5.24 | 15.80 | 10.31 | 12.17 | 20.98 | 2.835 | 2.555 | 64.74 | 54.6 |
| 2.6 | -5.97 | -5.15 | 14.34 | 9.66 | 11.34 | 21.48 | 2.764 | 2.562 | 67.52 | 54.6 |
| 2.7 | -5.71 | -4.86 | 13.20 | 8.94 | 10.56 | 22.18 | 2.720 | 2.554 | 69.88 | 54.3 |
| 2.8 | -5.27 | -4.42 | 12.02 | 8.38 | 10.03 | 23.30 | 2.711 | 2.564 | 72.77 | 53.8 |
| 2.9 | -4.82 | -4.12 | 10.31 | 8.07 | 9.81 | 24.73 | 2.708 | 2.622 | 77.07 | 53.4 |
| 3.0 | -4.54 | -4.14 | 7.80 | 7.95 | 9.63 | 25.98 | 2.667 | 2.722 | 82.76 | 53.6 |
| 3.1 | -4.51 | -4.28 | 4.65 | 7.82 | 9.23 | 26.44 | 2.567 | 2.823 | 88.71 | 54.2 |
| 3.2 | -4.60 | -4.28 | 1.50 | 7.51 | 8.67 | 25.79 | 2.423 | 2.886 | 93.61 | 54.7 |
| 3.3 | -4.61 | -4.11 | -0.91 | 7.05 | 8.18 | 24.34 | 2.277 | 2.897 | 96.90 | 54.8 |
| 3.4 | -4.50 | -3.92 | -2.50 | 6.57 | 7.86 | 22.91 | 2.160 | 2.882 | 99.32 | 54.7 |
| 3.5 | -4.33 | -3.82 | -3.87 | 6.12 | 7.63 | 21.86 | 2.064 | 2.875 | 102.00 | 54.7 |
| 3.6 | -4.09 | -3.83 | -5.41 | 5.73 | 7.41 | 20.85 | 1.965 | 2.882 | 105.15 | 54.9 |
| 3.7 | -3.83 | -3.89 | -7.04 | 5.43 | 7.13 | 19.53 | 1.851 | 2.889 | 108.34 | 55.1 |
| 3.8 | -3.58 | -3.98 | -8.52 | 5.20 | 6.79 | 17.80 | 1.721 | 2.885 | 111.10 | 55.5 |
| 3.9 | -3.39 | -4.05 | -9.56 | 5.03 | 6.37 | 15.70 | 1.581 | 2.857 | 112.95 | 55.9 |
| 4.0 | -3.25 | -4.05 | -10.01 | 4.86 | 5.89 | 13.56 | 1.445 | 2.803 | 113.66 | 56.3 |
| 4.1 | -3.14 | -3.94 | -10.03 | 4.68 | 5.39 | 11.60 | 1.323 | 2.730 | 113.46 | 56.6 |
| 4.2 | -3.04 | -3.75 | -9.75 | 4.48 | 4.96 | 9.87 | 1.217 | 2.644 | 112.56 | 56.6 |
| 4.3 | -2.90 | -3.51 | -9.24 | 4.27 | 4.59 | 8.38 | 1.128 | 2.547 | 111.01 | 56.4 |
| 4.4 | -2.74 | -3.26 | -8.58 | 4.09 | 4.30 | 7.21 | 1.062 | 2.447 | 109.12 | 55.8 |
| 4.5 | -2.59 | -3.00 | -7.93 | 3.95 | 4.07 | 6.30 | 1.015 | 2.353 | 107.30 | 55.0 |
| 4.6 | -2.47 | -2.78 | -7.30 | 3.85 | 3.90 | 5.57 | 0.979 | 2.268 | 105.73 | 54.2 |
| 4.7 | -2.39 | -2.60 | -6.73 | 3.74 | 3.76 | 4.99 | 0.949 | 2.192 | 104.44 | 53.6 |
| 4.8 | -2.33 | -2.44 | -6.23 | 3.61 | 3.60 | 4.52 | 0.920 | 2.124 | 103.31 | 53.0 |
| 4.9 | -2.26 | -2.25 | -5.77 | 3.45 | 3.45 | 4.08 | 0.890 | 2.054 | 102.01 | 52.4 |
| 5.0 | -2.15 | -2.06 | -5.30 | 3.29 | 3.33 | 3.69 | 0.867 | 1.981 | 100.40 | 51.5 |
| 5.1 | -2.03 | -1.90 | -4.84 | 3.15 | 3.27 | 3.39 | 0.855 | 1.911 | 98.78 | 50.4 |
| 5.2 | -1.90 | -1.78 | -4.42 | 3.04 | 3.21 | 3.18 | 0.850 | 1.850 | 97.50 | 49.2 |
| 5.3 | -1.79 | -1.68 | -4.07 | 2.97 | 3.15 | 2.99 | 0.845 | 1.797 | 96.50 | 48.2 |
| 5.4 | -1.71 | -1.60 | -3.74 | 2.90 | 3.06 | 2.83 | 0.839 | 1.747 | 95.61 | 47.2 |
| 5.5 | -1.65 | -1.50 | -3.43 | 2.81 | 2.97 | 2.70 | 0.832 | 1.699 | 94.69 | 46.3 |
| 5.6 | -1.57 | -1.39 | -3.16 | 2.70 | 2.88 | 2.61 | 0.826 | 1.650 | 93.65 | 45.2 |
| 5.7 | -1.47 | -1.26 | -2.92 | 2.58 | 2.80 | 2.52 | 0.823 | 1.600 | 92.46 | 43.8 |
| 5.8 | -1.33 | -1.13 | -2.71 | 2.50 | 2.76 | 2.44 | 0.827 | 1.552 | 91.23 | 42.4 |
| 5.9 | -1.21 | -1.02 | -2.50 | 2.47 | 2.76 | 2.35 | 0.837 | 1.508 | 90.20 | 40.9 |
| 6.0 | -1.12 | -0.93 | -2.29 | 2.45 | 2.76 | 2.29 | 0.849 | 1.473 | 89.55 | 39.5 |
| 6.1 | -1.05 | -0.88 | -2.10 | 2.43 | 2.78 | 2.26 | 0.861 | 1.444 | 89.25 | 38.3 |
| 6.2 | -0.99 | -0.85 | -1.94 | 2.40 | 2.78 | 2.25 | 0.872 | 1.420 | 89.24 | 37.3 |
| 6.3 | -0.93 | -0.83 | -1.81 | 2.39 | 2.76 | 2.23 | 0.878 | 1.401 | 89.45 | 36.5 |
| 6.4 | -0.90 | -0.81 | -1.69 | 2.37 | 2.72 | 2.21 | 0.881 | 1.382 | 89.65 | 35.8 |
| 6.5 | -0.87 | -0.80 | -1.58 | 2.34 | 2.69 | 2.19 | 0.882 | 1.363 | 89.81 | 35.1 |
| 6.6 | -0.84 | -0.78 | -1.47 | 2.30 | 2.63 | 2.18 | 0.882 | 1.344 | 89.92 | 34.4 |
| 6.7 | -0.79 | -0.73 | -1.39 | 2.26 | 2.56 | 2.19 | 0.883 | 1.323 | 89.84 | 33.6 |
| 6.8 | -0.75 | -0.63 | -1.33 | 2.23 | 2.52 | 2.18 | 0.888 | 1.301 | 89.69 | 32.7 |
| 6.9 | -0.71 | -0.55 | -1.29 | 2.22 | 2.54 | 2.17 | 0.897 | 1.286 | 89.93 | 32.0 |
| 7.0 | -0.68 | -0.52 | -1.25 | 2.20 | 2.59 | 2.15 | 0.904 | 1.279 | 90.72 | 31.7 |
| 7.1 | -0.66 | -0.53 | -1.22 | 2.19 | 2.62 | 2.11 | 0.904 | 1.274 | 91.68 | 31.6 |
| 7.2 | -0.65 | -0.55 | -1.18 | 2.17 | 2.62 | 2.06 | 0.900 | 1.267 | 92.47 | 31.5 |
| 7.3 | -0.65 | -0.57 | -1.12 | 2.14 | 2.60 | 2.00 | 0.894 | 1.258 | 93.05 | 31.3 |
| 7.4 | -0.65 | -0.59 | -1.05 | 2.10 | 2.58 | 1.96 | 0.889 | 1.246 | 93.45 | 31.0 |
| 7.5 | -0.63 | -0.59 | -0.97 | 2.06 | 2.55 | 1.95 | 0.887 | 1.233 | 93.73 | 30.6 |
| 7.6 | -0.61 | -0.59 | -0.91 | 2.02 | 2.54 | 1.96 | 0.889 | 1.223 | 94.18 | 30.1 |
| 7.7 | -0.59 | -0.59 | -0.88 | 2.00 | 2.55 | 1.99 | 0.893 | 1.219 | 95.12 | 29.8 |
| 7.8 | -0.58 | -0.63 | -0.89 | 1.98 | 2.57 | 2.01 | 0.893 | 1.223 | 96.71 | 29.9 |
| 7.9 | -0.59 | -0.71 | -0.92 | 1.95 | 2.58 | 2.01 | 0.884 | 1.233 | 98.74 | 30.5 |
| 8.0 | -0.59 | -0.82 | -0.96 | 1.91 | 2.53 | 1.97 | 0.862 | 1.240 | 100.52 | 31.2 |
| 8.1 | -0.59 | -0.90 | -1.00 | 1.86 | 2.43 | 1.89 | 0.834 | 1.235 | 101.37 | 31.8 |
| 8.2 | -0.58 | -0.93 | -0.99 | 1.81 | 2.32 | 1.81 | 0.810 | 1.220 | 101.39 | 32.1 |
| 8.3 | -0.55 | -0.93 | -0.97 | 1.76 | 2.23 | 1.73 | 0.793 | 1.203 | 101.20 | 32.0 |
| 8.4 | -0.54 | -0.94 | -0.94 | 1.73 | 2.15 | 1.67 | 0.778 | 1.188 | 101.16 | 32.0 |
| 8.5 | -0.53 | -0.94 | -0.92 | 1.69 | 2.06 | 1.61 | 0.762 | 1.174 | 101.13 | 32.1 |
| 8.6 | -0.51 | -0.94 | -0.90 | 1.64 | 1.98 | 1.55 | 0.746 | 1.157 | 100.89 | 32.1 |
| 8.7 | -0.48 | -0.93 | -0.87 | 1.61 | 1.91 | 1.48 | 0.731 | 1.139 | 100.44 | 32.0 |
| 8.8 | -0.45 | -0.92 | -0.84 | 1.58 | 1.84 | 1.41 | 0.719 | 1.120 | 99.94 | 31.8 |
| 8.9 | -0.44 | -0.91 | -0.79 | 1.57 | 1.76 | 1.35 | 0.707 | 1.102 | 99.42 | 31.6 |
| 9.0 | -0.44 | -0.90 | -0.73 | 1.55 | 1.69 | 1.30 | 0.697 | 1.085 | 98.93 | 31.4 |
| 9.1 | -0.44 | -0.89 | -0.68 | 1.51 | 1.62 | 1.26 | 0.685 | 1.067 | 98.43 | 31.2 |
| 9.2 | -0.44 | -0.87 | -0.63 | 1.47 | 1.54 | 1.23 | 0.674 | 1.048 | 97.71 | 31.0 |
| 9.3 | -0.42 | -0.84 | -0.58 | 1.42 | 1.47 | 1.20 | 0.664 | 1.027 | 96.82 | 30.6 |
| 9.4 | -0.41 | -0.80 | -0.54 | 1.39 | 1.41 | 1.18 | 0.657 | 1.008 | 95.99 | 30.2 |
| 9.5 | -0.39 | -0.77 | -0.51 | 1.35 | 1.35 | 1.15 | 0.649 | 0.989 | 95.19 | 29.8 |
| 9.6 | -0.37 | -0.74 | -0.46 | 1.31 | 1.29 | 1.12 | 0.641 | 0.968 | 94.21 | 29.4 |
| 9.7 | -0.35 | -0.71 | -0.42 | 1.28 | 1.22 | 1.11 | 0.635 | 0.947 | 93.14 | 29.0 |
| 9.8 | -0.34 | -0.66 | -0.39 | 1.25 | 1.16 | 1.09 | 0.630 | 0.928 | 92.14 | 28.5 |
| 9.9 | -0.33 | -0.61 | -0.37 | 1.22 | 1.11 | 1.08 | 0.626 | 0.909 | 91.16 | 28.0 |
| 10.0 | -0.31 | -0.56 | -0.35 | 1.18 | 1.07 | 1.06 | 0.621 | 0.889 | 90.09 | 27.4 |
| 10.1 | -0.28 | -0.52 | -0.32 | 1.15 | 1.04 | 1.04 | 0.618 | 0.869 | 88.96 | 26.9 |
| 10.2 | -0.25 | -0.48 | -0.30 | 1.12 | 1.00 | 1.01 | 0.614 | 0.849 | 87.80 | 26.3 |
| 10.5 | -0.19 | -0.34 | -0.19 | 1.04 | 0.92 | 0.93 | 0.613 | 0.784 | 83.48 | 23.9 |
| 11.0 | -0.09 | -0.15 | -0.07 | 0.92 | 0.84 | 0.92 | 0.631 | 0.708 | 78.93 | 20.2 |
| 11.5 | 0.05 | -0.05 | 0.04 | 0.83 | 0.81 | 0.85 | 0.650 | 0.638 | 74.33 | 17.0 |
| 12.0 | 0.18 | 0.09 | 0.10 | 0.79 | 0.73 | 0.83 | 0.677 | 0.579 | 70.43 | 14.0 |
| 12.5 | 0.27 | 0.18 | 0.17 | 0.80 | 0.71 | 0.77 | 0.707 | 0.539 | 68.26 | 11.8 |
| 13.0 | 0.28 | 0.26 | 0.22 | 0.78 | 0.70 | 0.75 | 0.721 | 0.515 | 67.87 | 10.6 |
| 13.5 | 0.33 | 0.33 | 0.28 | 0.75 | 0.68 | 0.70 | 0.737 | 0.481 | 65.86 | 9.3 |
| 14.0 | 0.41 | 0.39 | 0.35 | 0.74 | 0.67 | 0.68 | 0.766 | 0.455 | 64.57 | 7.9 |
| 14.5 | 0.42 | 0.42 | 0.39 | 0.77 | 0.69 | 0.67 | 0.783 | 0.452 | 66.38 | 7.4 |
| 15.0 | 0.42 | 0.43 | 0.41 | 0.76 | 0.65 | 0.64 | 0.782 | 0.438 | 66.62 | 7.1 |
| 15.5 | 0.37 | 0.47 | 0.46 | 0.76 | 0.62 | 0.62 | 0.784 | 0.426 | 66.90 | 6.8 |
| 16.0 | 0.35 | 0.52 | 0.49 | 0.65 | 0.61 | 0.61 | 0.782 | 0.398 | 64.53 | 6.3 |
| 16.5 | 0.40 | 0.55 | 0.53 | 0.60 | 0.62 | 0.61 | 0.801 | 0.382 | 63.96 | 5.6 |
| 17.0 | 0.46 | 0.56 | 0.56 | 0.57 | 0.61 | 0.61 | 0.814 | 0.368 | 63.46 | 5.0 |
| 17.5 | 0.50 | 0.62 | 0.57 | 0.56 | 0.63 | 0.63 | 0.833 | 0.364 | 64.63 | 4.7 |
| 18.0 | 0.48 | 0.60 | 0.54 | 0.58 | 0.69 | 0.67 | 0.831 | 0.390 | 71.09 | 5.2 |
| 18.5 | 0.49 | 0.56 | 0.53 | 0.56 | 0.70 | 0.62 | 0.821 | 0.384 | 71.93 | 5.2 |
| 19.0 | 0.48 | 0.51 | 0.51 | 0.53 | 0.67 | 0.62 | 0.800 | 0.377 | 72.63 | 5.4 |
| 19.5 | 0.49 | 0.47 | 0.49 | 0.51 | 0.64 | 0.58 | 0.786 | 0.366 | 72.42 | 5.4 |
| 20.0 | 0.49 | 0.48 | 0.49 | 0.47 | 0.56 | 0.54 | 0.774 | 0.338 | 68.57 | 5.1 |
| 20.5 | 0.52 | 0.47 | 0.48 | 0.44 | 0.55 | 0.49 | 0.768 | 0.320 | 66.55 | 4.8 |
| 21.0 | 0.52 | 0.48 | 0.50 | 0.40 | 0.48 | 0.44 | 0.762 | 0.290 | 61.79 | 4.4 |
| 21.5 | 0.55 | 0.50 | 0.54 | 0.37 | 0.45 | 0.41 | 0.775 | 0.263 | 57.40 | 3.7 |
| 22.0 | 0.60 | 0.55 | 0.59 | 0.36 | 0.44 | 0.40 | 0.801 | 0.249 | 55.52 | 3.1 |

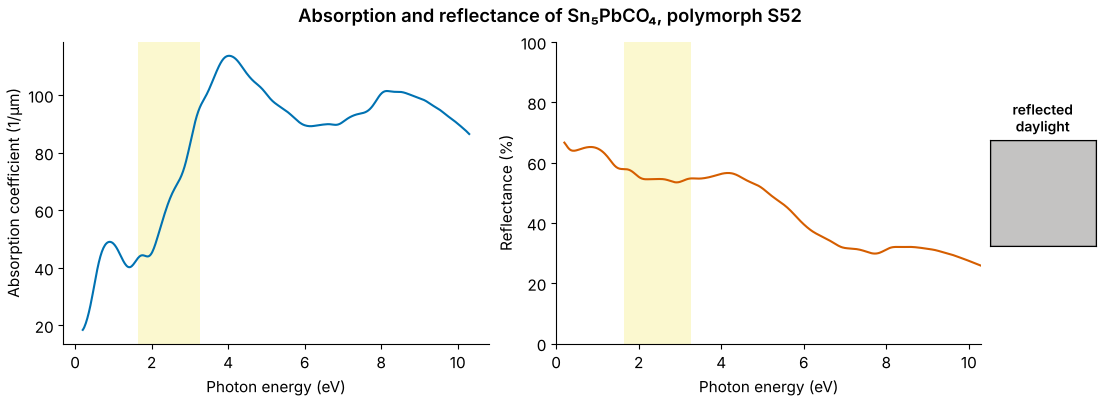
The absorption coefficient of the mean permittivity (left), and the reflectance face on as a mean over polarisations, smoothed by 0.05 eV (middle). Yellow marks the visible range. The square is the colour of reflected daylight.

Reflected daylight has the CIELAB coordinates L* 79, a* 0, b* 1, which is light grey.

### Energy loss and films

A fast electron loses energy in proportion to −Im(1/ε), which peaks at a plasmon, where ε₁ passes through zero. A peak at which ε₁ stays far from zero comes from transitions between bands, and the main plasmon can lie above the range shown. Local fields, which are left out, move such peaks.

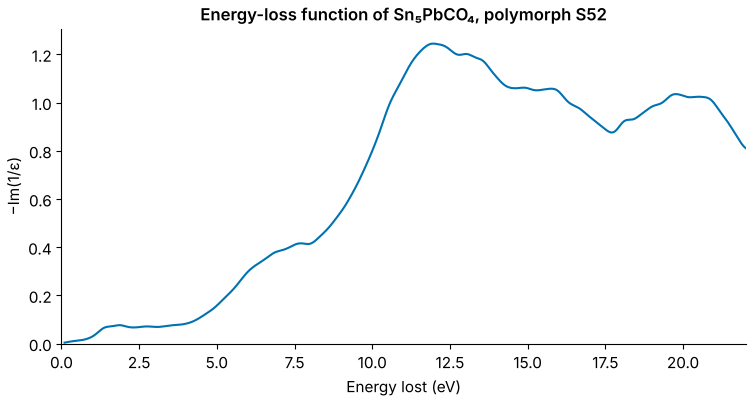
The loss function of the mean permittivity, as fast electrons would see it at small angles, smoothed by 0.1 eV.

| Peak (eV) | −Im(1/ε) | ε₁ there | ε₂ there |
| --- | --- | --- | --- |
| 11.96 | 1.24 | 0.11 | 0.79 |
| 19.76 | 1.03 | 0.48 | 0.54 |

### Error bars

Each value was found again on each mesh alone. Its error bar is their standard deviation. The meshes are close to each other, and all have the same count along a₃, so that covers only part of the sampling's error, and not the smearing, the functional or the assumed damping. Every mesh has the carriers' plasma energies, whose own error is left out.

|  | Value | 3×2×2 | 3×3×2 | 4×3×2 | ± |
| --- | --- | --- | --- | --- | --- |
| Plasma edge along x, where ε₁ first rises through zero (eV) | 11.32 | 11.44 | 0.21 | 10.91 | 6.34 |
| Plasma edge along y, where ε₁ first rises through zero (eV) | 0.25 | 0.23 | 0.23 | 0.28 | 0.03 |
| Reflectance at 193 nm (%) | 35.6 | 36.2 | 36.4 | 34.4 | 1.1 |
| Reflectance at 450 nm (%) | 54.0 | 54.6 | 53.7 | 53.8 | 0.5 |
| Reflectance at 589 nm (%) | 54.5 | 55.5 | 56.6 | 51.3 | 2.8 |
| Reflectance at 1550 nm (%) | 65.2 | 64.4 | 67.6 | 63.1 | 2.3 |

### Limits

n, k, α, the loss function and the films use the plain mean of ε, which is rough wherever ε₁ has unlike signs along the axes.

Further known sources of error: the limited number of empty bands; the mesh of k-points or wave vectors.
